# The vibrations of Sr5Ti9Hg3PbO27

The nominal charges in Sr5Ti9Hg3PbO27 are Sr +2, Ti +4, Hg +2, Pb +2 and O -2. These are the harmonic vibrations of its low states, in a learned interatomic potential.

## S1, at 0.0 meV/atom

Harmonic phonons, in a supercell of 90 atoms: the mean frequency is 9.68 THz and the highest 26.12 THz.
This small supercell only interpolates most wave vectors, so imaginary modes in it are weak evidence of instability. They came out at q = (0, 0.5, 0.5), 1.12i THz (its cell is too large to follow).
On the mesh, 0.2% of the modes came out below 0.3i THz. Imaginary modes count as real in what follows.
The zero-point energy is 60.1 meV/atom. The vibrational free energy is 26.6 meV/atom at 300 K and -202.5 at 900 K, with entropies of 2.71 and 5.70 k per atom.

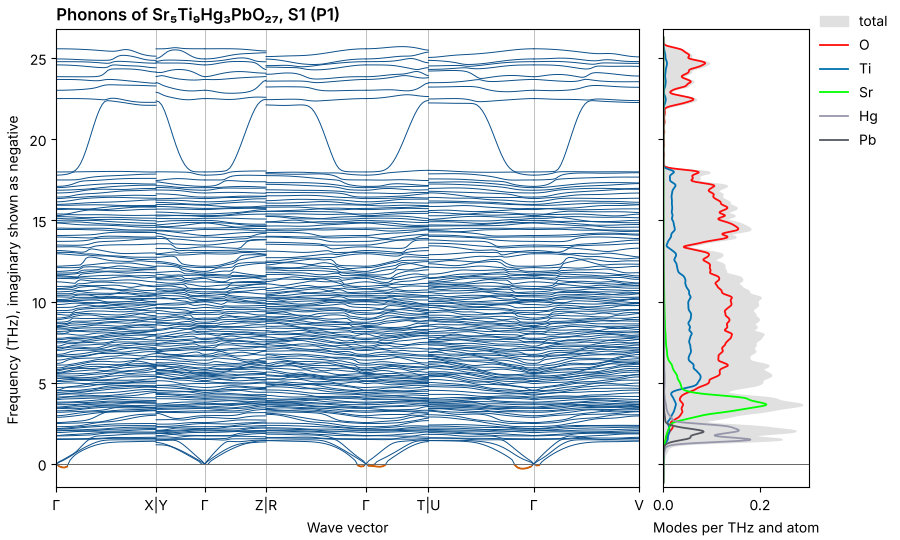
The phonon dispersion of S1, the lowest state, and its density of states by element, from finite displacements in a supercell of 720 atoms in the learned potential, with no splitting of longitudinal and transverse optical modes at Γ. A branch dips to 0.30i THz, but only where it is interpolated: at the wave vectors that the supercell holds, none is imaginary. The search's smaller supercell had given 1.12i THz at q = (0, 0.5, 0.5), which this one doesn't bear out. The top tenth of the frequency range, which ends near 25.8 THz, is 92% O by kinetic energy, and the lowest 15% of the modes are 42% Hg and 26% Sr.

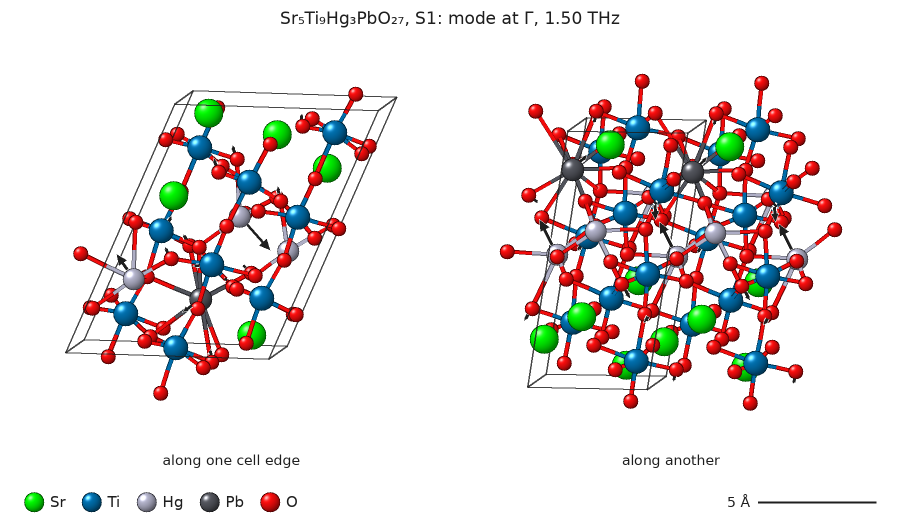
The lowest optical mode at Γ, in S1: 1.50 THz (50 cm⁻¹). By kinetic energy it is 88% Hg. The arrows give the atoms' displacements, much enlarged and seen along two edges of the cell. Those under 15% of the largest are left out.

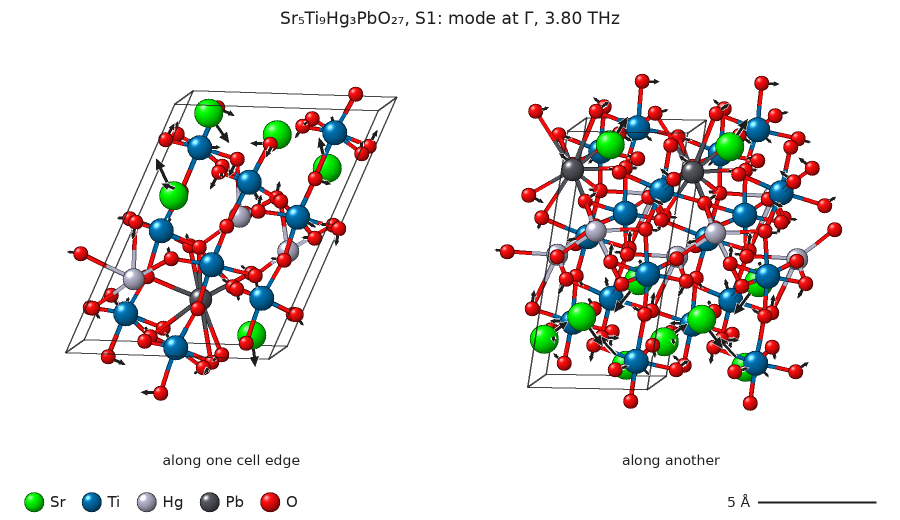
The mode at Γ in which Sr carries most of the motion, in S1: 3.80 THz (127 cm⁻¹). By kinetic energy it is 79% Sr and 10% O. The arrows give the atoms' displacements, much enlarged and seen along two edges of the cell. Those under 15% of the largest are left out.

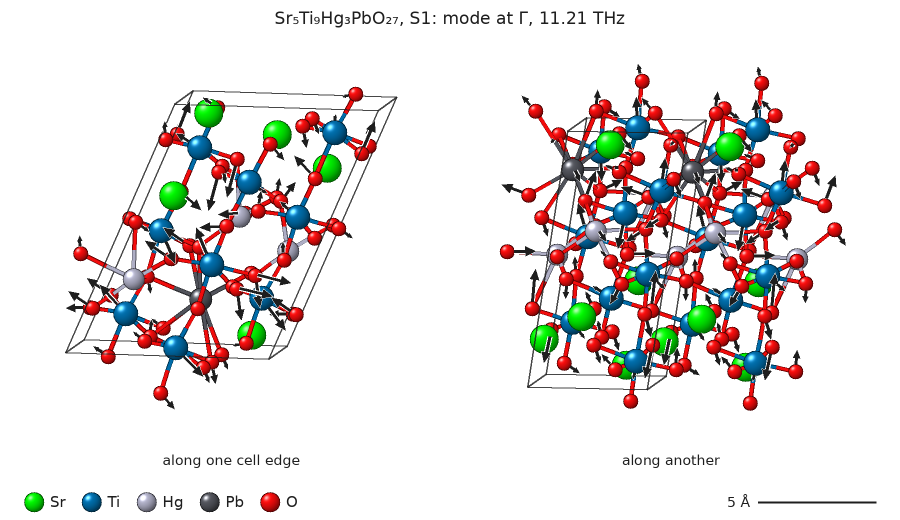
The mode at Γ in which Ti carries most of the motion, in S1: 11.21 THz (374 cm⁻¹). By kinetic energy it is 56% Ti and 43% O. The arrows give the atoms' displacements, much enlarged and seen along two edges of the cell. Those under 15% of the largest are left out.

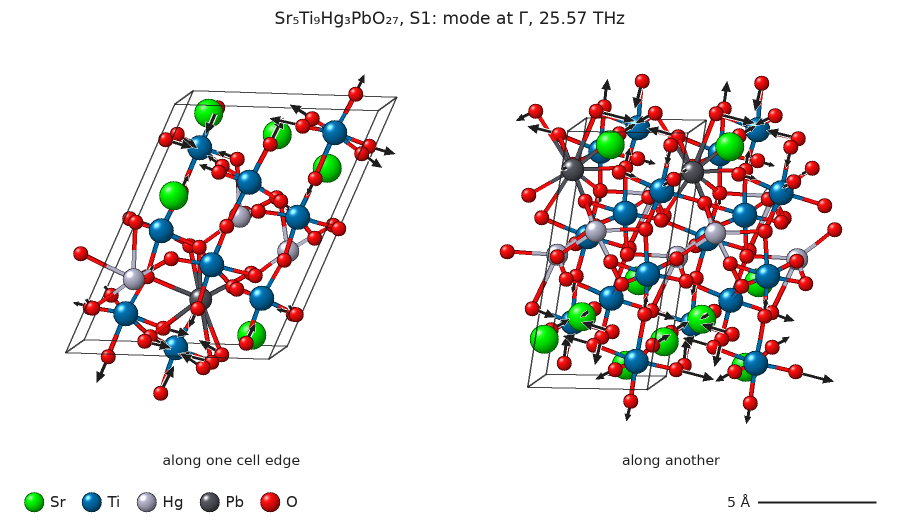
The highest mode at Γ, in S1: 25.57 THz (853 cm⁻¹). By kinetic energy it is 97% O. The arrows give the atoms' displacements, much enlarged and seen along two edges of the cell. Those under 15% of the largest are left out.
